# Local structure and the atoms' vibrations: CsZnCuF4, polymorph S1

The nominal charges in CsZnCuF4 are Cs +1, Zn +2, Cu +1 and F -1.

The phonons here are calculated in the learned interatomic potential that was used for the structure search.

Total scattering and X-ray absorption fine structure see distances between atoms, blurred by vibration. Neighbours tend to move together, so the blur is less than their separate motions would give. For two atoms joined by the unit vector d, the mean square relative displacement is σ² = d·U₁·d + d·U₂·d − 2⟨(d·u₁)(d·u₂)⟩, where U is an atom's own mean square displacement and the last term is summed over all the phonons with their phases.

## Polymorph S1

The phonons are the learned potential's, from a supercell of 2464 atoms and a mesh of 10×8×6 wave vectors. Distances are those of its static structure, with no thermal expansion.

### Near contacts

Each row is a set of contacts that symmetry makes equal, in the first shell of its two elements. Two elements are listed if their shortest distance is within 1.25 times the larger of their nearest-neighbour distances. A shell ends at the widest gap in their distances that begins within 1.35 times the shortest. σ² is in Å². The last column is the share of the two atoms' separate motion at 300 K that their moving together removes.

| Pair | Length (Å) | In the primitive cell | σ² at 20 K | σ² at 100 K | σ² at 200 K | σ² at 300 K | σ² at 450 K | σ² at 600 K | Correlation |
| --- | --- | --- | --- | --- | --- | --- | --- | --- | --- |
| Cu–F | 1.811 | 4 | 0.0021 | 0.0021 | 0.0023 | 0.0026 | 0.0032 | 0.0039 | 89% |
| Cu–F | 1.852 | 2 | 0.0024 | 0.0024 | 0.0027 | 0.0032 | 0.0041 | 0.0051 | 87% |
| Cu–F | 1.853 | 2 | 0.0024 | 0.0024 | 0.0027 | 0.0031 | 0.0040 | 0.0050 | 87% |
| Cu–F | 2.262 | 2 | 0.0054 | 0.0068 | 0.0105 | 0.0146 | 0.0212 | 0.0280 | 53% |
| Zn–F | 1.949 | 4 | 0.0028 | 0.0029 | 0.0033 | 0.0041 | 0.0054 | 0.0069 | 83% |
| Zn–F | 2.005 | 4 | 0.0032 | 0.0034 | 0.0042 | 0.0054 | 0.0074 | 0.0095 | 72% |
| Zn–F | 2.043 | 4 | 0.0039 | 0.0041 | 0.0053 | 0.0069 | 0.0097 | 0.0125 | 73% |
| Zn–F | 2.056 | 4 | 0.0040 | 0.0043 | 0.0056 | 0.0074 | 0.0104 | 0.0136 | 71% |
| Zn–F | 2.057 | 2 | 0.0036 | 0.0039 | 0.0051 | 0.0067 | 0.0094 | 0.0122 | 73% |
| Zn–F | 2.063 | 4 | 0.0038 | 0.0042 | 0.0055 | 0.0073 | 0.0102 | 0.0132 | 71% |
| Zn–F | 2.099 | 2 | 0.0042 | 0.0048 | 0.0066 | 0.0089 | 0.0126 | 0.0165 | 67% |
| Cs–F | 2.830 | 2 | 0.0044 | 0.0056 | 0.0084 | 0.0117 | 0.0170 | 0.0223 | 55% |
| Cs–F | 2.840 | 4 | 0.0050 | 0.0064 | 0.0099 | 0.0138 | 0.0201 | 0.0265 | 63% |
| Cs–F | 2.968 | 2 | 0.0051 | 0.0072 | 0.0115 | 0.0163 | 0.0239 | 0.0315 | 42% |
| Cs–F | 2.976 | 4 | 0.0053 | 0.0079 | 0.0132 | 0.0188 | 0.0276 | 0.0365 | 52% |
| Cs–F | 2.977 | 2 | 0.0059 | 0.0081 | 0.0132 | 0.0188 | 0.0276 | 0.0365 | 41% |
| Cs–F | 2.991 | 4 | 0.0065 | 0.0093 | 0.0154 | 0.0222 | 0.0326 | 0.0432 | 44% |
| Cs–F | 2.996 | 2 | 0.0064 | 0.0104 | 0.0176 | 0.0255 | 0.0375 | 0.0498 | 44% |
| Cs–F | 3.131 | 4 | 0.0075 | 0.0115 | 0.0198 | 0.0287 | 0.0424 | 0.0562 | 34% |
| Cs–F | 3.193 | 4 | 0.0094 | 0.0174 | 0.0315 | 0.0463 | 0.0687 | 0.0913 | 26% |
| Cs–F | 3.260 | 4 | 0.0106 | 0.0218 | 0.0403 | 0.0594 | 0.0884 | 0.1176 | 21% |
| Cs–F | 3.308 | 2 | 0.0101 | 0.0253 | 0.0475 | 0.0703 | 0.1049 | 0.1395 | 12% |
| Cs–F | 3.677 | 4 | 0.0132 | 0.0336 | 0.0638 | 0.0947 | 0.1414 | 0.1882 | −3% |

Where a shell is narrow, a measurement sees its thermal σ² and the static variance of its lengths added together. By kind, and split at any gap of over 0.2 Å, these are:

| Pair | Contacts in the primitive cell | Mean length (Å) | Static variance (Å²) | Thermal σ² at 20 K (Å²) | At 300 K | Range of lengths (Å) | Range of σ² at 300 K |
| --- | --- | --- | --- | --- | --- | --- | --- |
| Cu–F from 1.81 Å | 8 | 1.832 | 0.0004 | 0.0023 | 0.0028 | 1.811 to 1.853 | 0.0026 to 0.0032 |
| Cu–F from 2.26 Å | 2 | 2.262 | 0.0000 | 0.0054 | 0.0146 | 2.262 to 2.262 | 0.0146 to 0.0146 |
| Zn–F | 24 | 2.032 | 0.0020 | 0.0036 | 0.0065 | 1.949 to 2.099 | 0.0041 to 0.0089 |
| Cs–F from 2.83 Å | 34 | 3.051 | 0.0223 | 0.0071 | 0.0307 | 2.830 to 3.308 | 0.0117 to 0.0703 |
| Cs–F from 3.68 Å | 4 | 3.677 | 0.0000 | 0.0132 | 0.0947 | 3.677 to 3.677 | 0.0947 to 0.0947 |

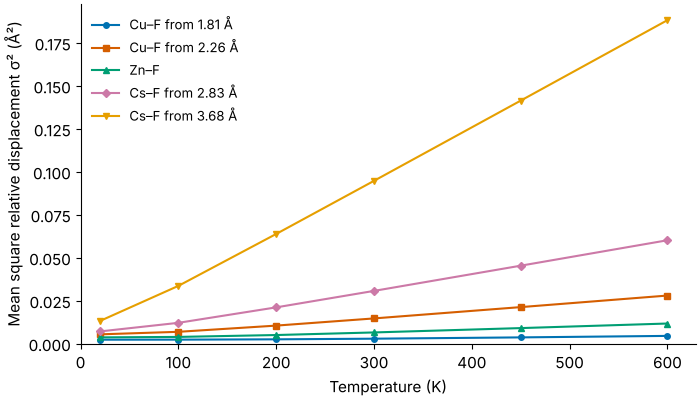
The mean σ² of each kind of near contact in S1. A stiff bond has a small value that rises slowly.

### Pair distribution

Every pair within 13.5 Å adds a Gaussian of variance σ² at its distance. With ρᵢⱼ(r) the pairs of two elements per Å and per atom, each counted from both of its atoms, ρ the atoms per Å³ and w an element's weight, G(r) = Σ wᵢ·wⱼ·ρᵢⱼ(r)/(⟨w⟩²·r) − 4πr·ρ. Here ρ = 1/16.537. For X-rays w is taken as the atomic number, and for neutrons it is the natural element's scattering length in pymatgen's table. At 300 K, in 1/Å²:

| r (Å) | X-rays | neutrons |
| --- | --- | --- |
| 1.20 | −0.91 | −0.91 |
| 1.30 | −0.99 | −0.99 |
| 1.40 | −1.06 | −1.06 |
| 1.50 | −1.14 | −1.14 |
| 1.60 | −1.22 | −1.22 |
| 1.70 | −1.21 | −1.11 |
| 1.80 | −0.19 | 1.17 |
| 1.90 | 0.00 | 1.17 |
| 2.00 | 0.58 | 1.77 |
| 2.10 | −0.01 | 0.90 |
| 2.20 | −1.17 | −0.83 |
| 2.30 | −1.60 | −1.45 |
| 2.40 | −1.76 | −1.68 |
| 2.50 | −1.83 | −1.70 |
| 2.60 | −1.71 | −1.24 |
| 2.70 | −1.19 | −0.04 |
| 2.80 | −0.32 | 1.61 |
| 2.90 | 0.26 | 2.27 |
| 3.00 | 0.28 | 1.49 |
| 3.10 | 0.11 | 0.52 |
| 3.20 | −0.50 | −0.21 |
| 3.30 | −1.00 | −0.57 |
| 3.40 | −0.77 | −0.39 |
| 3.50 | 0.29 | 0.30 |
| 3.60 | 1.83 | 1.18 |
| 3.70 | 2.64 | 1.20 |
| 3.80 | 2.79 | 0.58 |
| 3.90 | 2.94 | 0.21 |
| 4.00 | 2.78 | −0.01 |
| 4.10 | 2.02 | −0.48 |
| 4.20 | 1.36 | −0.92 |
| 4.30 | 1.22 | −0.90 |
| 4.40 | 1.06 | −0.60 |
| 4.50 | 0.39 | −0.44 |
| 4.60 | −0.66 | −0.60 |
| 4.70 | −1.61 | −0.96 |
| 4.80 | −2.09 | −1.10 |
| 4.90 | −2.16 | −0.94 |
| 5.00 | −1.99 | −0.57 |
| 5.10 | −1.66 | −0.08 |
| 5.20 | −1.42 | 0.33 |
| 5.30 | −1.36 | 0.55 |
| 5.40 | −1.31 | 0.69 |
| 5.50 | −1.07 | 0.73 |
| 5.60 | −0.79 | 0.47 |
| 5.70 | −0.72 | −0.17 |
| 5.80 | −0.76 | −0.83 |
| 5.90 | −0.54 | −1.11 |
| 6.00 | −0.05 | −0.94 |
| 6.10 | 0.64 | −0.38 |
| 6.20 | 1.58 | 0.51 |
| 6.30 | 2.32 | 1.33 |
| 6.40 | 2.25 | 1.53 |
| 6.50 | 1.56 | 1.16 |
| 6.60 | 0.96 | 0.81 |
| 6.70 | 0.65 | 0.76 |
| 6.80 | 0.39 | 0.76 |
| 6.90 | 0.15 | 0.53 |
| 7.00 | 0.02 | 0.12 |
| 7.10 | 0.02 | −0.20 |
| 7.20 | 0.03 | −0.35 |
| 7.30 | −0.23 | −0.57 |
| 7.40 | −0.63 | −0.88 |
| 7.50 | −0.65 | −0.96 |
| 7.60 | −0.20 | −0.60 |
| 7.70 | 0.29 | 0.00 |
| 7.80 | 0.44 | 0.51 |
| 7.90 | 0.26 | 0.76 |
| 8.00 | −0.11 | 0.73 |

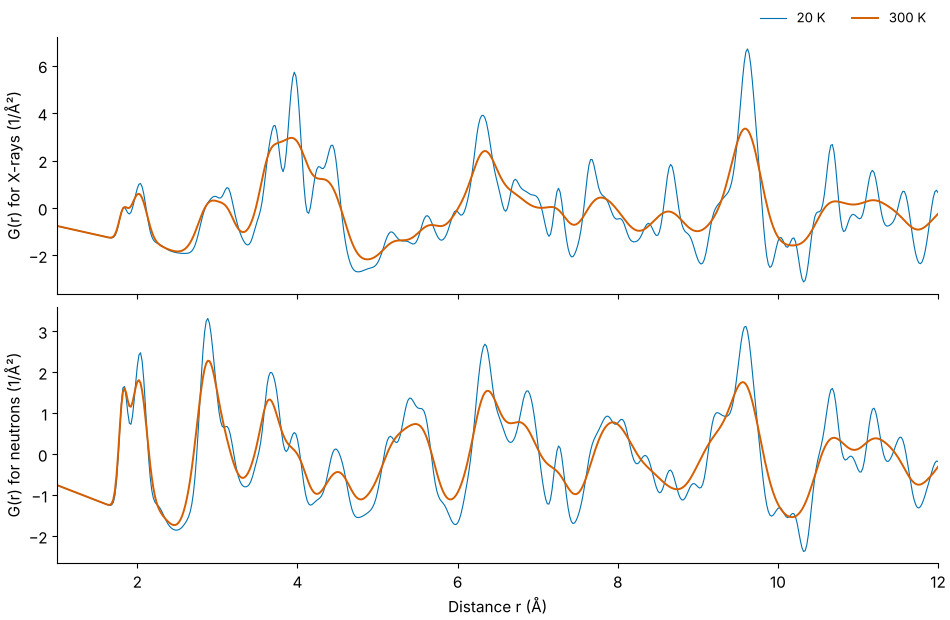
The reduced pair distribution function of S1 at 20 and 300 K, weighted for X-rays and for neutrons. The peaks' widths come from harmonic vibration alone, with no instrument's blur.

### Kinetic energies and isotopes

An atom's kinetic energy K is half of its share of every mode's energy, and its mean force constant is its mass times its mean square angular frequency. K exceeds the classical 3kT/2 by an amount that, when hot, goes as the force constant over the mass, so among one element's sites the stiffest draws the heavy isotopes most. Modes too soft to count elsewhere are given their classical energy here. For a nominal isotope one unit heavier than the element's mean mass m, whether or not it has one, ln β = (K/kT − 3/2)/(m + 1), to first order in the mass. For the first site below at 300 K that is (45.413/25.852 − 1.5)/(19.00 + 1) = 12.83×10⁻³. Between two phases at equilibrium the difference of their 1000 ln β is the vibrational part of the fractionation, per thousand. In the heaviest elements the nucleus's size matters more.

| Element | Atoms | Nearest neighbour (Å) | K at 20 K (meV) | K at 300 K | K at 600 K | Force constant (N/m) | 1000 ln β at 300 K | At 600 K |
| --- | --- | --- | --- | --- | --- | --- | --- | --- |
| F | 2 | 1.853 | 25.413 | 45.413 | 81.036 | 107 | 12.83 | 3.37 |
| F | 4 | 1.811 | 26.320 | 46.365 | 81.585 | 124 | 14.67 | 3.90 |
| F | 2 | 1.852 | 24.403 | 45.386 | 81.040 | 107 | 12.78 | 3.37 |
| F | 4 | 1.949 | 26.689 | 45.780 | 81.214 | 112 | 13.54 | 3.54 |
| F | 2 | 2.043 | 24.729 | 44.445 | 80.476 | 89 | 10.96 | 2.82 |
| F | 2 | 2.056 | 24.406 | 44.294 | 80.398 | 87 | 10.67 | 2.75 |
| Cu | 2 | 1.811 | 13.814 | 42.086 | 79.333 | 184 | 1.98 | 0.53 |
| Cu | 2 | 1.852 | 14.191 | 41.728 | 79.112 | 160 | 1.77 | 0.47 |
| Zn | 2 | 2.005 | 17.990 | 42.159 | 79.288 | 181 | 1.97 | 0.50 |
| Zn | 2 | 1.949 | 18.069 | 42.228 | 79.329 | 186 | 2.01 | 0.52 |
| Cs | 2 | 2.968 | 7.093 | 39.253 | 77.794 | 50 | 0.14 | 0.03 |
| Cs | 2 | 2.830 | 6.134 | 39.175 | 77.756 | 42 | 0.11 | 0.03 |

## Limits

As a test, six supercells were drawn from the harmonic phonons' own distribution of displacements, with zero-point motion. This is the rms force that the harmonic constants miss in them, as a share of the whole, at the first of 100, 300 and 600 K where it passes 40%. The test's supercell is smaller than the phonons', and has harmonic constants of its own. A large share need not shift an element's mean frequency much.

| T (K) | All atoms of S1 | F | Cu | Zn | Cs |
| --- | --- | --- | --- | --- | --- |
| 300 | 34% | 35% | 30% | 35% | 43% |
| 600 | 50% | 52% | 45% | 46% | 62% |

The motion is harmonic, so the peaks are symmetric. These values have no error bar of their own. In S1 50% of the rms force at 600 K isn't harmonic, so its values at that temperature and above are rough. For Cs in S1 43% of the rms force isn't harmonic at 300 K, so that element's motion is rough from there. No separate long-range electric term is added to the phonons, so the splitting of longitudinal from transverse optical modes is missing at Γ and rough near it.
